# The orderings of KRbAgSn3F9 on framework F4

The nominal charges in KRbAgSn3F9 are K +1, Rb +1, Ag +1, Sn +2 and F -1. This lists ways in which its elements can be arranged on one framework, each relaxed, atoms and cell together. These energies come from a learned interatomic potential, not from DFT, and are for static structures at zero pressure.

Framework F4 was taken from state S1879. In its cell of 60 atoms, K, Rb and Ag share sites, which gives 34650 arrangements. With the shared sites taken as alike it has space group P1, and 2 symmetry operations map the cell on itself. 689 distinct ones were relaxed. A lattice cluster expansion proposed most of them, by importance sampling, but every energy is the potential's own. In 316 the atoms left the framework as they relaxed.

The mean cell, in Å and degrees: a 9.538, b 10.470, c 12.966, α 85.1, β 74.1, γ 64.1
Its other atoms, in fractional coordinates:
Sn 0.566 0.201 0.149
Sn 0.381 0.260 0.476
Sn 0.215 0.743 0.155
Sn 0.005 0.758 0.853
Sn 0.241 0.266 0.829
Sn 0.127 0.794 0.503
Sn 0.042 0.196 0.158
Sn 0.881 0.251 0.487
Sn 0.736 0.729 0.137
Sn 0.509 0.722 0.842
Sn 0.754 0.254 0.840
Sn 0.646 0.785 0.492
F 0.115 0.748 0.330
F 0.578 0.209 0.822
F 0.651 0.367 0.511
F 0.331 0.296 0.678
F 0.347 0.081 0.501
F 0.618 0.044 0.248
F 0.268 0.586 0.493
F 0.410 0.719 0.195
F 0.324 0.759 0.788
F 0.708 0.048 0.027
F 0.884 0.123 0.142
F 0.378 0.059 0.789
F 0.330 0.274 0.325
F 0.409 0.627 0.991
F 0.121 0.556 0.800
F 0.283 0.534 0.175
F 0.093 0.778 0.679
F 0.451 0.747 0.522
F 0.641 0.746 0.321
F 0.067 0.244 0.785
F 0.142 0.367 0.523
F 0.808 0.282 0.687
F 0.828 0.082 0.512
F 0.132 0.030 0.244
F 0.784 0.579 0.476
F 0.943 0.672 0.176
F 0.803 0.798 0.813
F 0.186 0.055 0.029
F 0.389 0.157 0.126
F 0.904 0.054 0.799
F 0.859 0.249 0.330
F 0.904 0.640 0.982
F 0.608 0.529 0.795
F 0.765 0.524 0.152
F 0.617 0.752 0.666
F 0.937 0.752 0.539
The shared sites:
1 0.413 0.525 0.661
2 0.561 0.526 0.349
3 0.834 0.976 0.340
4 0.689 0.997 0.677
5 0.037 0.937 0.993
6 0.637 0.444 0.049
7 0.930 0.532 0.666
8 0.068 0.517 0.354
9 0.361 0.983 0.316
10 0.199 0.999 0.672
11 0.520 0.976 0.970
12 0.174 0.440 0.052

Each line gives the elements on the shared sites in that order, the space group before relaxing if it isn't P1, the number of arrangements that symmetry makes the same as this one, the relaxed volume in Å³/atom, and the energy in meV per atom above the lowest state of KRbAgSn3F9 that the search found. These are the 100 lowest of the 689, in no order.

Rb K Ag Rb Ag Ag Rb K K Rb Ag K, ×2, 18.39, +58.6
Rb Rb K K Ag Ag Rb Rb K K Ag Ag, ×1, 18.18, +47.6
K Rb Rb K Ag Ag K Rb Rb K Ag Ag, ×1, 18.09, +49.2
K K Ag Rb Ag Ag K Rb Rb Rb K Ag, ×2, 18.37, +57.6
Rb Rb Ag K Ag Rb Rb K K K Ag Ag, ×2, 18.42, +57.0
K K Ag Rb K Ag Rb Rb K Rb Ag Ag, ×2, 18.26, +59.0, left the framework
Rb Rb Rb Rb Ag Ag K K K K Ag Ag, ×2, 18.11, +47.8
Rb Rb Rb K Ag Ag K K K Rb Ag Ag, ×2, 18.13, +48.0
Rb K K Rb Ag Ag K Rb K Rb Ag Ag, ×2, 18.18, +46.7
Rb K K Rb Ag K K Rb Ag Rb Ag Ag, ×2, 18.37, +60.1
Rb Rb Rb K Ag Ag K Rb K K Ag Ag, ×2, 18.10, +48.7
Rb K Ag Rb Ag Ag K Rb K Rb K Ag, ×2, 18.26, +56.8
Rb K Ag K Ag Ag Rb Rb K Rb Ag K, ×2, 18.35, +60.3
K K Ag Rb Ag Ag K K Rb Rb Rb Ag, ×2, 18.43, +59.3
Rb K Rb K Ag Ag Rb Rb K K Ag Ag, ×2, 18.17, +48.0
Rb K Ag Rb Ag Ag K Rb K K Rb Ag, ×2, 18.24, +59.7
Rb Rb Ag K K Ag K Rb Rb K Ag Ag, ×2, 18.43, +57.7
Rb K K K Ag Ag K Rb Ag Rb Ag Rb, ×2, 18.37, +57.8
K Rb Rb K Ag Ag K K Rb Rb Ag Ag, ×2, 18.12, +48.5
K Rb K K Ag Rb Rb K Ag Rb Ag Ag, ×2, 18.21, +60.0
K K K Rb Ag Ag K Rb Rb Rb Ag Ag, ×2, 18.11, +47.7
K K K Rb Ag Ag Rb K Ag Rb Ag Rb, ×2, 18.48, +57.8
Rb K Rb K Ag Rb K K Ag Rb Ag Ag, ×2, 18.21, +59.6
Rb K Ag Rb Ag K Rb Rb K K Ag Ag, ×2, 18.44, +56.1
Rb K K K Ag Ag Rb K Rb Rb Ag Ag, ×2, 18.18, +47.1
K Rb K Rb Ag Ag K Rb K Rb Ag Ag, ×1, 18.10, +47.6
K K Rb K Ag Ag K Rb Ag Rb Ag Rb, ×2, 18.35, +59.4
Rb K K Rb Ag Ag Rb K Rb K Ag Ag, ×2, 18.19, +47.2
Rb K Ag K Ag K Rb Rb K Rb Ag Ag, ×2, 18.50, +57.5
K Rb Rb K K Ag K Rb Ag Rb Ag Ag, ×2, 18.37, +58.7
Rb Rb K Rb Ag Ag K K Rb K Ag Ag, ×2, 18.13, +47.9
Rb K Ag Rb K Ag K Rb K Rb Ag Ag, ×2, 18.43, +55.4, left the framework
Rb K Rb K Ag Ag K Rb Rb K Ag Ag, ×2, 18.11, +48.7
Rb K Rb K Ag Ag K K Rb Rb Ag Ag, ×2, 18.14, +48.0
Rb K Ag Rb Ag Ag Rb K Rb K K Ag, ×2, 18.33, +58.6
Rb K Rb Rb Ag Ag K Rb Ag K K Ag, ×2, 18.44, +60.7
Rb Rb Ag K Ag Ag Rb K Rb K Ag K, ×2, 18.29, +59.6
Rb K Ag K Ag Rb Rb K Rb K Ag Ag, ×2, 18.45, +57.5
Rb K K Rb Ag Ag Rb K Ag Rb K Ag, ×2, 18.43, +56.7
K Rb Rb K Ag Ag Rb Rb K K Ag Ag, ×2, 18.09, +48.6
Rb K Rb Rb Ag Ag K K Rb K Ag Ag, ×2, 18.14, +47.8
Rb K K K Ag Ag Rb Rb Rb K Ag Ag, ×2, 18.17, +47.8
K K Ag Rb Ag Ag Rb Rb K Rb K Ag, ×2, 18.40, +56.7
K Rb Rb K Ag Ag Rb K Ag K Ag Rb, ×2, 18.47, +60.4
K Rb Ag K Ag Ag K Rb K Rb Rb Ag, ×2, 18.59, +56.0, left the framework
Rb K Ag K Rb Ag K Rb K Rb Ag Ag, ×2, 18.55, +58.7, left the framework
Rb K K Rb Ag Ag K Rb K Ag Ag Rb, ×2, 18.47, +60.3
K Rb Ag K Ag Ag Rb K K Rb Rb Ag, ×2, 18.75, +57.2, left the framework
Rb K K K Ag Rb K Rb Ag Rb Ag Ag, ×2, 18.19, +59.0
Rb K K Rb Ag Ag Rb Rb Ag K Ag K, ×2, 18.40, +56.0
K Rb Ag K Rb Ag Rb K Rb K Ag Ag, ×2, 18.30, +57.7, left the framework
Rb K K Rb Ag Ag K K Rb Rb Ag Ag, ×2, 18.14, +47.0
Rb Rb K Rb Ag Ag K Rb Ag K Ag K, ×2, 18.48, +59.3
K Rb Ag Rb Ag K Rb K Rb K Ag Ag, ×2, 18.27, +56.8
K Rb K K Ag Ag Rb Rb K Rb Ag Ag, ×2, 18.12, +47.6
Rb Rb Rb K Ag Ag K K Rb K Ag Ag, ×2, 18.14, +48.8
K K Rb Rb Ag K Rb K Ag Rb Ag Ag, ×2, 18.33, +59.7
K K Rb Rb Ag Ag Rb Rb K K Ag Ag, ×2, 18.13, +48.0
Rb K K Rb Ag Ag K Rb Rb K Ag Ag, ×2, 18.11, +47.8
Rb Rb K K Ag Rb Rb K Ag K Ag Ag, ×2, 18.25, +60.1
Rb K Rb K Ag Ag Rb K Rb K Ag Ag, ×1, 18.18, +48.0
Rb K Ag Rb Ag Rb K K Rb K Ag Ag, ×2, 18.38, +57.5
Rb K Ag K Ag Ag Rb K Rb Rb Ag K, ×2, 18.34, +59.6
Rb K K Rb Ag Ag Rb K Ag Rb Ag K, ×2, 18.38, +54.8
Rb K K K Ag Ag K Rb Rb Rb Ag Ag, ×2, 18.09, +47.9
Rb Rb Ag K Ag Ag Rb K Rb K K Ag, ×2, 18.64, +60.0
Rb K K Rb Ag Rb K K Ag Rb Ag Ag, ×2, 18.27, +59.5
Rb K Ag Rb Ag Ag K K K Rb Ag Rb, ×2, 18.27, +59.3
K Rb Rb K Ag Ag K Rb K Rb Ag Ag, ×2, 18.08, +48.6
Rb K K K Ag Ag Rb Rb K Rb Ag Ag, ×2, 18.19, +46.9
K K K K Ag Rb Rb Rb Ag Rb Ag Ag, ×2, 18.23, +59.2
K Rb K Rb Ag Ag K K Rb Rb Ag Ag, ×2, 18.13, +47.7
Rb K Ag Rb Ag Ag Rb K K K Rb Ag, ×2, 18.30, +59.9
K K Rb K Ag Ag K Rb Rb Rb Ag Ag, ×2, 18.09, +48.4
K K K Rb Ag Ag Rb K Rb Rb Ag Ag, ×2, 18.16, +47.0
Rb Rb K K Ag Ag K Rb K Rb Ag Ag, ×2, 18.12, +47.8
Rb K Ag K Ag K Rb K Rb Rb Ag Ag, ×2, 18.36, +56.6
Rb K K Rb Ag Ag Rb Rb K K Ag Ag, ×2, 18.20, +46.9
Rb Rb K Ag Ag Ag K Rb K Rb K Ag, ×2, 18.27, +58.4, left the framework
Rb K K Rb Ag Ag Rb K Ag K Ag Rb, ×2, 18.31, +60.4
K Rb Ag K Rb Ag K Rb K Rb Ag Ag, ×2, 18.50, +59.1, left the framework
Rb K Ag Rb Ag Ag Rb K K Rb K Ag, ×2, 18.33, +56.4
K K Ag Rb Ag K Rb Rb K Rb Ag Ag, ×2, 18.44, +58.0
Rb Rb Ag K Ag K K Rb Rb K Ag Ag, ×2, 18.34, +58.7
Rb Rb K Rb Ag Ag K K K Rb Ag Ag, ×2, 18.20, +46.6
Rb K Ag Rb Ag Ag Rb Rb K K K Ag, ×2, 18.30, +58.1
Rb K Ag Rb K Ag K Rb Rb K Ag Ag, ×2, 18.32, +59.5, left the framework
Rb K K Ag Ag Rb Rb K K Rb Ag Ag, ×2, 18.30, +60.0
Rb K Rb K Ag Ag K Rb K Rb Ag Ag, ×2, 18.12, +48.1
K Rb Ag Rb Ag Ag K K K Rb Ag Rb, ×2, 18.23, +60.3
K K Rb Rb Ag Ag Rb Rb Ag K Ag K, ×2, 18.30, +57.2
K Rb K K Ag Ag K Rb Rb Rb Ag Ag, ×2, 18.11, +48.4
Rb Rb Ag K Ag Ag Rb Rb K K Ag K, ×2, 18.31, +60.3
Rb K K Rb Ag Ag Rb K K Rb Ag Ag, ×1, 18.26, +45.7
K K Rb Rb Ag Ag K K Rb Rb Ag Ag, ×1, 18.13, +47.5
Rb K Rb Rb Ag Ag K Rb K K Ag Ag, ×2, 18.12, +47.9
Rb K Ag K Ag Rb Rb Rb K K Ag Ag, ×2, 18.52, +57.7
K Rb Rb K Ag Ag K Rb Ag Rb Ag K, ×2, 18.29, +59.2
Rb Rb Ag K Ag Ag K Rb K Rb K Ag, ×2, 18.36, +59.1
K K Ag Rb Ag Ag Rb K Rb Rb K Ag, ×2, 18.43, +57.2

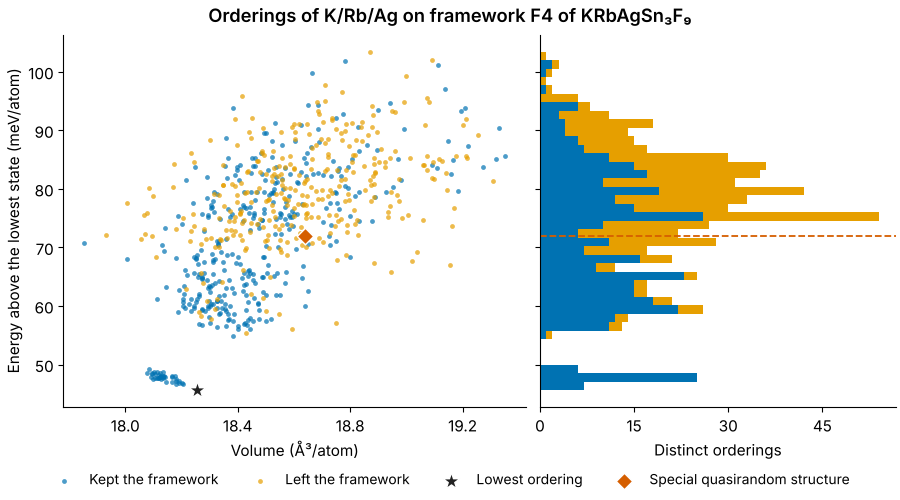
A sample of 689 orderings of K/Rb/Ag in the 60-atom cell of framework F4, weighted towards low energies, lies from +45.7 to +103.4 meV/atom once relaxed. The special quasirandom structure lies at +71.9. In 316 the atoms left the framework.
